# Isotope shifts of the vibrations: PoPtO3, polymorph S1

The nominal charges in PoPtO3 are Po +2, Pt +4 and O -2.

The modes are from r²SCAN+rVV10, in our DFT code.

Changing an isotope changes the masses and leaves the force constants alone, so the shifts show which atoms each line belongs to. The dynamical matrix was built again from the force constants that were calculated for the vibrations at Γ, with each of the elements below in turn given another mass, and modes were paired by the overlap of their eigenvectors. A star marks a pair whose squared overlap is under 0.7, where the new mass mixes neighbouring modes and the shift means little. The masses are physical constants.

| Element | Usual mass (amu) | Substituted mass (amu) |
| --- | --- | --- |
| O | 15.999 | 17.999 |

| cm⁻¹ | Symmetry | O's share (%), and shift with ¹⁸O (cm⁻¹) |
| --- | --- | --- |
| 63.5 | B3g | 5, -0.19 |
| 63.7 | Ag | 8, -0.34 |
| 70.7 | B2u | 1, -0.05 |
| 71.7 | Au | 9, -0.39 |
| 74.8 | B3u | 6, -0.30 |
| 80.6 | B1u | 4, -0.21 |
| 97.4 | B1u | 2, -0.12 |
| 105.9 | Au | 13, -0.84 |
| 115.6 | Ag | 5, -0.38 |
| 116.8 | B1g | 100, -6.67 |
| 118.1 | B2u | 5, -0.39 |
| 122.4 | B3u | 1, -0.10 |
| 126.5 | B2g | 6, -0.46 |
| 132.4 | Au | 6, -0.51 |
| 150.7 | B2g | 9, -0.91 |
| 156.4 | B2u | 13, -1.26 |
| 164.0 | B1u | 4, -0.46 |
| 171.0 | B3g | 97, -9.46 |
| 175.7 | Au | 42, -4.73 |
| 175.8 | Ag | 95, -9.49 |
| 181.5 | B3u | 4, -0.49 |
| 182.2 | B1u | 18, -2.12 |
| 183.4 | B1g | 1, -0.13 |
| 207.8 | B3u | 12, -1.67 |
| 215.9 | Au | 51, -5.77 |
| 217.4 | B2u | 97, -12.06 |
| 225.2 | B2g | 90, -11.44 |
| 237.0 | B1u | 90, -12.11 |
| 258.7 | B3u | 91, -13.16 |
| 296.0 | Ag | 93, -15.66 |
| 299.5 | B3g | 98, -16.86 |
| 382.0 | B2u | 87, -18.98 |
| 384.7 | B2g | 99, -21.72 |
| 392.6 | B1u | 93, -20.95 |
| 429.1 | Ag | 99, -24.38 |
| 472.7 | B1g | 100, -26.98 |
| 476.4 | B3u | 99, -26.88 |
| 495.8 | Au | 90, -25.37 |
| 505.7 | B3u | 86, -24.81 |
| 506.8 | B1u | 94, -27.17 |
| 520.7 | B2g | 100, -29.76 |
| 523.9 | Ag | 100, -29.89 |
| 528.9 | B1u | 89, -26.82 |
| 532.6 | B3u | 93, -28.36 |
| 538.9 | B2g | 98, -30.03 |
| 572.0 | Au | 98, -31.99 |
| 579.5 | B2u | 90, -29.90 |
| 606.7 | Au | 92, -31.77 |
| 609.0 | B2u | 95, -33.05 |
| 609.0 | B3g | 100, -34.82 |
| 615.8 | B1u | 94, -33.00 |
| 623.6 | B1g | 100, -35.54 |
| 626.9 | B1g | 100, -35.71 |
| 630.0 | B3u | 97, -34.90 |
| 644.8 | Ag | 100, -36.81 |
| 658.0 | B3g | 100, -37.62 |
| 660.1 | B2g | 99, -37.42 |

For a small change of mass, or a mode that the element dominates, and unless the mode mixes with a near one of its own symmetry, a shift is close to ω[√(1 − s(1 − m/m′)) − 1], where m and m′ are the two masses and s is the element's share of the kinetic energy. That is exact for a diatomic molecule, and for any mode to first order in the change of mass. For the mode at 658 cm⁻¹ (B3g) with ¹⁸O that is 658.0 × [√(1 − 1.000 × 0.1111) − 1] = -37.62 cm⁻¹, against -37.62 from the whole matrix. The shifts are harmonic, and leave out the change of volume and the disorder of a mixture of isotopes.

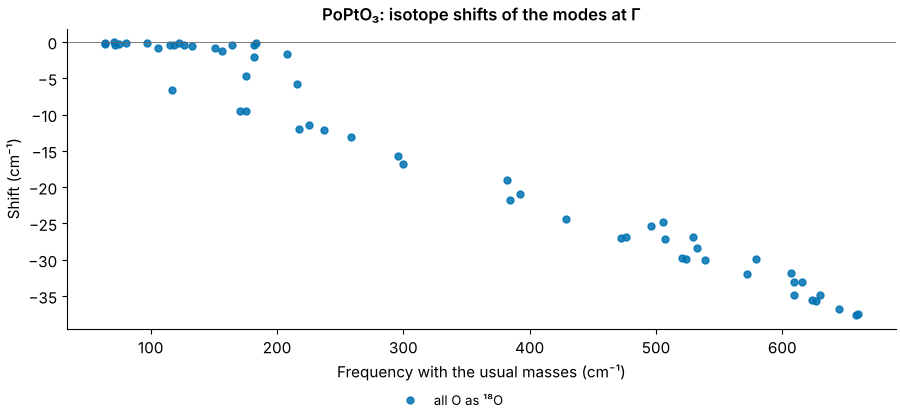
How far each real mode at Γ of polymorph S1 of PoPtO3 moves when all atoms of one element are given another isotope's mass.
